# The orderings of EuAs3W3O18 on framework F1

The nominal charges in EuAs3W3O18 are Eu +3, As +5, W +6 and O -2. This lists ways in which its elements can be arranged on one framework, each relaxed, atoms and cell together. These energies come from a learned interatomic potential, not from DFT, and are for static structures at zero pressure.

Framework F1 was taken from state S7. In its cell of 50 atoms, As and W share sites, which gives 924 arrangements. With the shared sites taken as alike it has space group P3, and 3 symmetry operations map the cell on itself. Symmetry leaves 312 distinct ones, and all were relaxed. In 80 the atoms left the framework as they relaxed.

The mean cell, in Å and degrees: a 7.343, b 10.794, c 10.783, α 120.4, β 90.6, γ 89.1
Its other atoms, in fractional coordinates:
Eu 0.485 0.670 0.331
Eu 0.479 0.331 0.668
O 0.281 0.909 0.521
O 0.728 0.735 0.776
O 0.727 0.048 0.270
O 0.736 0.223 0.950
O 0.278 0.475 0.386
O 0.280 0.608 0.095
O 0.661 0.664 0.499
O 0.342 0.177 0.215
O 0.665 0.503 0.152
O 0.345 0.033 0.825
O 0.345 0.775 0.967
O 0.669 0.838 0.338
O 0.311 0.379 0.112
O 0.701 0.942 0.716
O 0.703 0.782 0.067
O 0.316 0.878 0.269
O 0.308 0.729 0.615
O 0.696 0.290 0.222
O 0.032 0.199 0.086
O 0.981 0.798 0.544
O 0.036 0.884 0.808
O 0.977 0.462 0.258
O 0.987 0.740 0.201
O 0.035 0.917 0.120
O 0.661 0.508 0.827
O 0.659 0.329 0.497
O 0.305 0.495 0.648
O 0.677 0.173 0.674
O 0.309 0.352 0.849
O 0.309 0.151 0.502
O 0.984 0.009 0.414
O 0.979 0.583 0.590
O 0.998 0.267 0.367
O 0.986 0.407 0.992
O 0.010 0.096 0.737
O 0.996 0.636 0.895
The shared sites:
1 0.829 0.379 0.118
2 0.183 0.931 0.729
3 0.186 0.788 0.071
4 0.826 0.875 0.248
5 0.822 0.751 0.625
6 0.185 0.278 0.209
7 0.765 0.666 0.890
8 0.767 0.232 0.337
9 0.209 0.568 0.561
10 0.779 0.109 0.769
11 0.214 0.437 0.008
12 0.213 0.992 0.431

Each line gives the elements on the shared sites in that order, the space group before relaxing if it isn't P1, the number of arrangements that symmetry makes the same as this one, the relaxed volume in Å³/atom, and the energy in meV per atom above the lowest state of EuAs3W3O18 that the search found. These are the 100 lowest of the 312, in no order.

W W W W W As W As As As As As, ×3, 14.22, +67.2
W As W As W W W As As As As W, ×3, 13.95, +88.2
W W W As As W W As As As As W, ×3, 14.22, +67.7
W W W As W W As As As As As W, ×3, 14.15, +52.5
W As W W As W As As As As W W, ×3, 15.01, +80.6
W W As As W W As W W As As As, ×3, 15.27, +83.8
W W W As W As As As W As As W, ×3, 14.24, +75.1
W As W W As W W As W As As As, ×3, 14.70, +87.9
W W W As As As W As W As As W, ×3, 14.61, +68.1, left the framework
W As As W W As As W W As As W, ×3, 14.69, +80.2, left the framework
W As W As W As W As W As As W, ×3, 14.62, +83.9, left the framework
As W W As As W W As W As As W, ×3, 14.24, +76.9, left the framework
W W As As W W W As As As As W, ×3, 14.67, +81.3
W As As W As W W As As As W W, ×3, 14.72, +81.5, left the framework
W W As As W W As As W W As As, ×3, 14.75, +85.7
W W W As As W As W W As As As, ×3, 13.79, +89.3
W As As W W As As As W As W W, P3, ×1, 14.73, +68.5, left the framework
W As As W W W As As As W As W, ×3, 14.82, +69.1
W As W As As W W W W As As As, ×3, 14.52, +91.4, left the framework
W W As W As W As As As W As W, ×3, 14.65, +88.0
W W As W W W As As W As As As, ×3, 14.28, +57.6
W W As W As W W As W As As As, ×3, 14.78, +68.6
W As W As W W As W W As As As, ×3, 14.36, +78.5
W W W As As W W W As As As As, ×3, 14.55, +66.1
W W As As W W W As As As W As, ×3, 14.56, +83.8
W W As W W W W As As As As As, ×3, 14.22, +55.4
W W W W As As As W As As As W, ×3, 14.09, +91.6
W As W As W W W W As As As As, ×3, 14.55, +76.2
W As W As W As W W W As As As, ×3, 14.79, +89.3
W W As As W W As As W As As W, ×3, 14.42, +89.2
As W W As W W W As As As As W, ×3, 13.61, +79.4
W W As As W W W As As W As As, ×3, 14.45, +85.3
W W W As As As W W W As As As, ×3, 14.60, +78.5
W W W As W As W As As As As W, ×3, 13.94, +81.8
W As As W As W W W As As W As, ×3, 15.06, +84.4, left the framework
W W As As W W W W As As As As, ×3, 14.60, +86.8
As W W As As W W W W As As As, ×3, 14.87, +79.0
W W W As As W W As As As W As, ×3, 14.07, +76.0
W As W W W W W As As As As As, ×3, 14.10, +64.2
W As W As W W W As As As W As, ×3, 14.40, +86.7
W W W W As W W As As As As As, ×3, 14.23, +28.2
W W W W W W As As As As As As, P3, ×1, 13.70, +23.1
W As W As W W W As As W As As, ×3, 14.18, +81.6
W W W W As As W As W As As As, ×3, 14.45, +53.2
W As W As W W As As W As As W, ×3, 14.53, +87.6
W W W As As W As As W As As W, ×3, 13.93, +89.8
W W W As As W W As As W As As, ×3, 14.28, +72.5
W W As W As As W As W As W As, ×3, 14.61, +75.9, left the framework
W W As W As W W As As W As As, ×3, 14.64, +72.2
As W W W As W W As As As As W, ×3, 14.04, +72.3
As W W As As W W As As As W W, ×3, 13.63, +66.8, left the framework
W As As W As W W As W As As W, ×3, 14.44, +92.0, left the framework
W As As W W W As As W As As W, ×3, 14.63, +74.7, left the framework
W W As As W As W As As W As W, ×3, 14.05, +88.3, left the framework
W As As W W W W As As As W As, ×3, 14.48, +81.7
W W W As As As W W As As As W, ×3, 14.46, +73.5, left the framework
As W W As As W W As As W As W, ×3, 13.95, +88.7
As W W As W W W As W As As As, ×3, 14.17, +86.2
W As W W As W W W As As As As, ×3, 15.31, +84.2
As W W W As As W As W As As W, ×3, 14.97, +87.5
W W As W W As W As As As As W, ×3, 14.54, +84.4
W W As W As W W As As As W As, ×3, 14.28, +68.8
W W W W As W As W As As As As, ×3, 13.81, +60.5
W As W As As W As As W As W W, ×3, 14.36, +89.1, left the framework
As W As W W W W As As As As W, ×3, 13.81, +88.2
W W W As As As W As As W As W, ×3, 13.98, +79.9, left the framework
W As W W As W As As W As As W, ×3, 14.54, +85.8
W W W As W As W As W As As As, ×3, 14.53, +63.7
W W W As W W W As As As As As, ×3, 14.00, +51.5
As W As As W W W As As W As W, ×3, 14.46, +73.5, left the framework
W W As W As W W W As As As As, ×3, 14.35, +83.9
W W W W As As W As As As As W, ×3, 14.49, +76.3
W As As W As W W W W As As As, ×3, 15.07, +90.4
W W W As As W As As As W As W, ×3, 14.11, +86.9
W W W As W W As As W As As As, ×3, 13.92, +65.9
W W W As As W W As W As As As, ×3, 14.60, +61.0
W As W W W As As As W As As W, ×3, 14.41, +78.6
W As W As W W W As W As As As, ×3, 13.85, +74.6
W W W W As As As As W As As W, ×3, 13.98, +91.8
W W As W As W As W W As As As, ×3, 14.21, +79.6
W As W As W W As As As W As W, ×3, 14.08, +81.4
As W W W As W W W As As As As, ×3, 14.30, +61.2
W As W As As W W As As As W W, ×3, 14.41, +90.0, left the framework
W W W W As W As As As As As W, ×3, 13.88, +63.0
W W W As As W As As As As W W, ×3, 14.43, +91.7
W As W W W W As As As As As W, ×3, 14.09, +75.9
As W W As As W W W As W As As, P3, ×1, 14.58, +65.1, left the framework
W As W W As W W As As As As W, ×3, 14.78, +92.5
As W W As As W As W W As As W, ×3, 14.88, +78.2, left the framework
W W As As W W As As As W As W, ×3, 14.41, +86.7
W As As W As W W As W As W As, ×3, 14.87, +78.4, left the framework
W W W As As As W W As W As As, ×3, 14.52, +86.1
W W As As W W W As W As As As, ×3, 14.49, +88.3
W As W As As W As W W As W As, ×3, 14.94, +87.0
W As As As W W W As As As W W, ×3, 15.01, +88.3, left the framework
W W W W As As W W As As As As, ×3, 14.40, +62.6
W W As W As W W As As As As W, ×3, 14.69, +74.6
W W As W W W As As As As As W, ×3, 14.19, +65.1
W W W As As W As W As As As W, ×3, 14.34, +61.1
W As W W W As W W As As As As, ×3, 14.92, +84.7

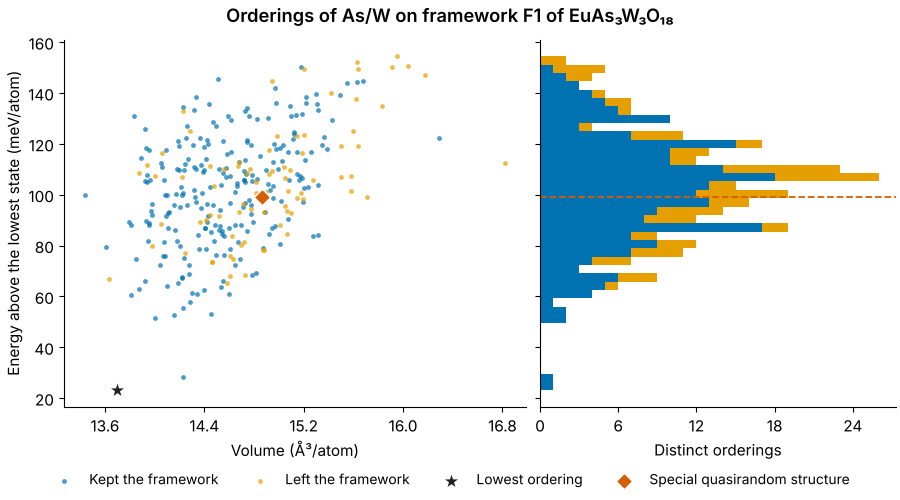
The 312 distinct orderings of As/W in the 50-atom cell of framework F1 lie from +23.1 to +154.4 meV/atom once relaxed. The special quasirandom structure lies at +99.1. The mean over all arrangements is +102.7. In 80 the atoms left the framework.
